# Inelastic neutron scattering: Zn4HI7, polymorph S7

The nominal charges in Zn4HI7 are Zn +2, H -1 and I -1.

The phonons here are calculated in the learned interatomic potential that was used for the structure search.

A neutron that creates a phonon loses that phonon's energy, so the scattering at each momentum transfer Q maps the spectrum. For one mode of angular frequency ω and eigenvector e, the strength is |Σ b·exp(−Q·U·Q/2)·(Q·e)/√m|²·(n + 1)·ħ/(2ω). Σ runs over the primitive cell's N atoms, b is the natural element's coherent scattering length in pymatgen's table, U the atom's mean square displacement, m its mass and n the mode's occupation. The dynamical matrix is taken at Q with the atoms' positions in its phases, so e already holds the phase factor through which the atoms interfere. S(Q, E) is the sum of the strengths in an energy bin, averaged over the directions of Q, and divided by N and by the bin's width. Modes under 0.1 THz are left out.

## Polymorph S7

The phonons are the learned potential's, from a supercell of 240 atoms. In each of 40 shells of Q, 0.25 1/Å thick, 100 vectors were drawn at random. The table gives S(Q, E) in thousandths of fm² per meV and atom, averaged over ranges of Q in 1/Å. Empty rows are skipped. Below the optical modes the scattering comes from few of the vectors, and is the least sure. Warming fills the low modes, but its thermal factor also weakens every one-phonon line, so the warm spectrum can lie under the cold one at high energies.

| Energy (meV) | 20 K, Q 0 to 2 | 20 K, Q 2 to 4 | 20 K, Q 4 to 6 | 20 K, Q 6 to 8 | 20 K, Q 8 to 10 | 300 K, Q 2 to 10 |
| --- | --- | --- | --- | --- | --- | --- |
| 0.0 to 2.6 | 6.2 | 51.8 | 118.9 | 237.0 | 240.4 | 512.9 |
| 2.6 to 5.2 | 9.2 | 84.6 | 206.1 | 342.5 | 498.0 | 533.9 |
| 5.2 to 7.8 | 6.4 | 77.4 | 188.0 | 331.1 | 481.5 | 338.5 |
| 7.8 to 10.4 | 2.4 | 31.9 | 85.1 | 137.8 | 203.6 | 114.8 |
| 10.4 to 13.0 | 0.9 | 6.7 | 15.6 | 25.3 | 38.2 | 17.4 |
| 13.0 to 15.5 | 0.4 | 3.3 | 8.6 | 14.7 | 23.5 | 8.6 |
| 15.5 to 18.1 | 2.0 | 11.5 | 28.0 | 53.2 | 77.7 | 25.7 |
| 18.1 to 20.7 | 2.4 | 9.9 | 23.5 | 46.5 | 67.1 | 19.9 |
| 20.7 to 23.3 | 3.6 | 17.3 | 41.9 | 81.7 | 117.3 | 32.8 |
| 23.3 to 25.9 | 2.2 | 9.9 | 26.4 | 49.3 | 72.5 | 19.1 |
| 25.9 to 28.5 | 0.1 | 0.5 | 1.1 | 2.0 | 3.2 | 0.7 |
| 57.0 to 59.6 | 1.7 | 8.7 | 15.6 | 18.4 | 13.3 | 6.2 |
| 59.6 to 62.2 | 4.6 | 27.1 | 45.6 | 45.0 | 30.6 | 17.4 |
| 108.8 to 111.4 | 0.6 | 2.7 | 5.9 | 5.5 | 5.0 | 1.8 |
| 111.4 to 114.0 | 2.8 | 16.9 | 32.1 | 35.4 | 28.7 | 10.4 |
| 212.5 to 215.1 | 0.5 | 3.6 | 7.9 | 9.5 | 9.6 | 3.1 |
| 215.1 to 217.7 | 1.3 | 7.3 | 14.4 | 18.9 | 18.6 | 6.0 |

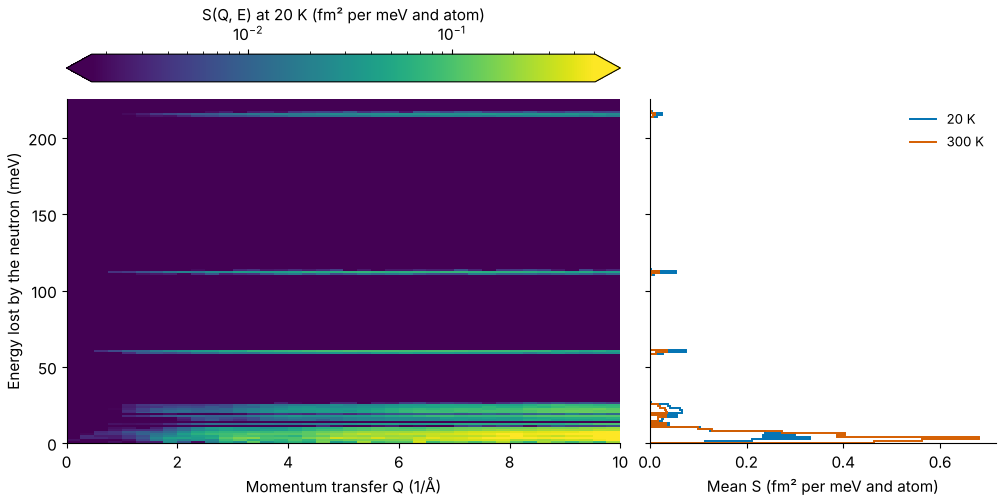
The coherent one-phonon scattering by a powder of S7 at 20 K (left, on a logarithmic scale), and its mean over Q from 2 to 10 1/Å at two temperatures (right). The speckle comes from sampling 100 vectors in each shell of Q.

These are the peaks of the mean spectrum at 20 K. A peak is a bin, 1.30 meV wide, that stands over three combined standard errors above the dip between it and any higher one. The search starts after the first bin that lies wholly above 0.1 THz, and at most the ten highest are listed.

| Energy (meV) | THz | S (fm² per meV and atom) | Standard error of S over ten batches of directions |
| --- | --- | --- | --- |
| 3.2 | 0.78 | 0.3309 | ±0.0054 |
| 5.8 | 1.41 | 0.3000 | ±0.0025 |
| 12.3 | 2.98 | 0.0403 | ±0.0004 |
| 17.5 | 4.23 | 0.0574 | ±0.0006 |
| 21.4 | 5.17 | 0.0667 | ±0.0012 |
| 60.3 | 14.57 | 0.0741 | ±0.0010 |
| 112.1 | 27.10 | 0.0536 | ±0.0012 |
| 215.7 | 52.17 | 0.0247 | ±0.0003 |

## Limits

As a test, six supercells were drawn from the harmonic phonons' own distribution of displacements, with zero-point motion. This is the rms force that the harmonic constants miss in them, as a share of the whole, at the first of 100, 300 and 600 K where it passes 40%. A large share need not shift an element's mean frequency much.

| T (K) | All atoms of S7 | H | Zn | I |
| --- | --- | --- | --- | --- |
| 300 | 36% | 40% | 40% | 28% |
| 600 | 42% | 47% | 46% | 38% |

The bars cover the sampling alone. Incoherent scattering, absorption, scattering by several phonons and the modes' widths are left out, as is which Q and E an instrument can reach. With the force constants interpolated between the supercell's own wave vectors, S7 has imaginary modes down to 0.04i THz, which are left out of any sum that meets them. They may be artefacts of that interpolation. In S7 42% of the rms force at 600 K isn't harmonic, so its values at that temperature and above are rough. For Zn in S7 40% of the rms force isn't harmonic at 300 K, so that element's motion is rough from there. No separate long-range electric term is added to the phonons, so the splitting of longitudinal from transverse optical modes is missing at Γ and rough near it. Ordinary hydrogen scatters mostly incoherently, so a measured spectrum would follow its own motion instead.
